# Polymorphs under pressure: Sr5Ti9Hg3PbO27, polymorph F3

DFT here is VASP in r²SCAN+rVV10.

The nominal charges in Sr5Ti9Hg3PbO27 are Sr +2, Ti +4, Hg +2, Pb +2 and O -2.

## The polymorphs of Sr5Ti9Hg3PbO27 under pressure

Pressure favours the denser polymorph, since its free energy rises at a rate equal to its volume. All are counted from F3, which has the lowest free energy at 300 K among those calculated in DFT, though it need not have the lowest static energy. To first order, one that lies ΔF above it and differs in volume by ΔV overtakes it at P = −ΔF/ΔV, where one GPa times one Å³ is 6.2415 meV. The static energy ΔE gives a second estimate, without vibrations or the orderings' entropy.

No new runs are needed for this. A static energy is that of the polymorph's lowest state, as it was relaxed for the ranking in r²SCAN+rVV10, with no spin–orbit coupling, and a volume is the mean over its states by their shares at 300 K. The free energies are those of the polymorphs' ranking, which adds the learned potential's harmonic vibrations and the orderings' entropy to DFT's energies. A relaxation settles a volume only roughly, so a ΔV within a chosen 0.5%, here 0.059 Å³/atom, is taken to leave the crossing unresolved.

| polymorph | volume (Å³/atom) | ΔV (Å³/atom) | ΔF at 300 K (meV/atom) | static ΔE (meV/atom) | crossing at 300 K (GPa) | static crossing (GPa) |
| --- | --- | --- | --- | --- | --- | --- |
| F3 | 11.765 | 0.000 | 0.00 | 0.00 | — | — |
| F1 | 11.727 | -0.038 | +0.07 | +0.96 | unresolved | unresolved |
| F2 | 11.792 | +0.027 | +4.19 | +4.46 | unresolved | unresolved |
| S795 | 11.803 | +0.038 | +15.57 | +14.83 | unresolved | unresolved |

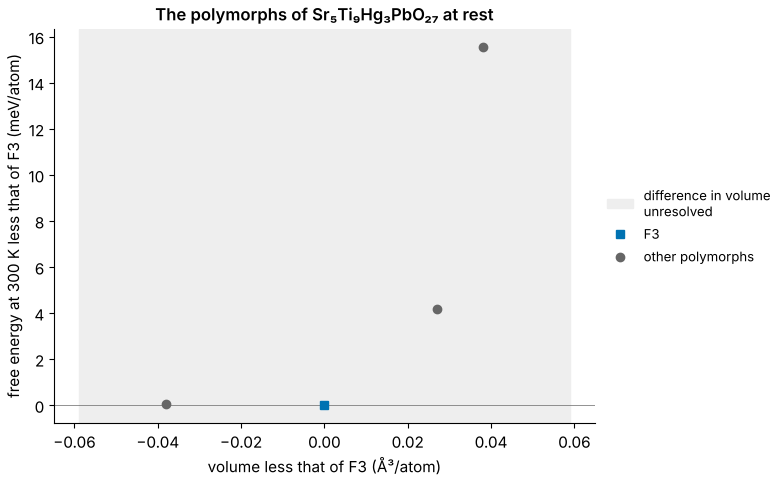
Each polymorph's free energy at 300 K against its static volume, both counted from those of F3. Pressure favours the points to the left.

First order neglects that two polymorphs may compress differently, so it holds only at a pressure that is small beside the bulk modulus. That of F3's main ordering is 154.1 GPa, and the order is followed to a fifth of it, 30.8 GPa. No polymorph that is more than 0.5% denser overtakes F3 at 300 K up to 30.8 GPa. Allowing for a volume that is up to 0.059 Å³/atom smaller than calculated, F1 and F2 might overtake F3 below 30.8 GPa.

### How far to trust it

The thermal terms are the learned potential's and harmonic, which is poor for a polymorph with soft modes, and nothing here measures their error. The volumes are static ones at rest, so thermal expansion is left out. Only polymorphs that were calculated in DFT are compared, so a denser one that is high at rest would be missed, and so would decomposition into other compounds.
